# Isotope shifts of the vibrations: Er3Bi8Sb, polymorph F1

Er3Bi8Sb is treated as an alloy, with no charges.

## Ordering F1-1 (P1)

It stands for 81% of the polymorph at 300 K. Its modes are its own, so what follows isn't averaged with other orderings.

The modes are from r²SCAN+rVV10, in our DFT code. The log of the vibrations tells of the 4f electrons.

Changing an isotope changes the masses and leaves the force constants alone, so the shifts show which atoms each line belongs to. The dynamical matrix was built again from the force constants that were calculated for the vibrations at Γ, with each of the elements below in turn given another mass, and modes were paired by the overlap of their eigenvectors. A star marks a pair whose squared overlap is under 0.7, where the new mass mixes neighbouring modes and the shift means little. The masses are physical constants.

| Element | Usual mass (amu) | Substituted mass (amu) |
| --- | --- | --- |
| Sb | 121.760 | 122.904 |

| cm⁻¹ | Symmetry | Sb's share (%), and shift with ¹²³Sb (cm⁻¹) |
| --- | --- | --- |
| 18.8 | A | 2, 0.00 |
| 26.6 | A | 2, 0.00 |
| 28.4 | A | 2, 0.00 |
| 29.5 | A | 2, 0.00 |
| 30.2 | A | 1, 0.00 |
| 35.6 | A | 4, -0.01 |
| 36.2 | A | 2, 0.00 |
| 36.3 | A | 0, 0.00 |
| 36.4 | A | 1, 0.00 |
| 39.4 | A | 4, -0.01 |
| 41.4 | A | 7, -0.01 |
| 42.6 | A | 0, 0.00 |
| 44.2 | A | 5, -0.01 |
| 44.4 | A | 1, 0.00 |
| 46.0 | A | 1, 0.00 |
| 46.2 | A | 0, 0.00 |
| 48.6 | A | 1, 0.00 |
| 49.9 | A | 1, 0.00 |
| 52.6 | A | 0, 0.00 |
| 55.0 | A | 3, -0.01 |
| 56.4 | A | 2, -0.01 |
| 57.0 | A | 1, 0.00 |
| 58.9 | A | 0, 0.00 |
| 60.5 | A | 7, -0.02 |
| 60.7 | A | 18, -0.05 |
| 63.4 | A | 5, -0.02 |
| 65.8 | A | 4, -0.01 |
| 67.4 | A | 2, -0.01 |
| 67.8 | A | 15, -0.05 |
| 72.4 | A | 4, -0.01 |
| 73.7 | A | 2, -0.01 |
| 76.9 | A | 2, -0.01 |
| 77.3 | A | 1, 0.00 |
| 78.8 | A | 4, -0.01 |
| 78.9 | A | 2, -0.01 |
| 79.6 | A | 6, -0.02 |
| 81.7 | A | 1, 0.00 |
| 82.9 | A | 7, -0.03 |
| 83.8 | A | 3, -0.01 |
| 86.2 | A | 6, -0.03 |
| 88.6 | A | 5, -0.02 |
| 90.0 | A | 1, 0.00 |
| 91.7 | A | 2, -0.01 |
| 93.3 | A | 1, 0.00 |
| 93.4 | A | 23, -0.11 |
| 93.6 | A | 5, -0.02 |
| 95.6 | A | 8, -0.04 |
| 99.8 | A | 14, -0.07 |
| 101.4 | A | 2, -0.01 |
| 103.1 | A | 1, -0.01 |
| 103.1 | A | 2, -0.01 |
| 104.4 | A | 1, 0.00 |
| 104.7 | A | 0, 0.00 |
| 106.1 | A | 2, -0.01 |
| 107.9 | A | 12, -0.06 |
| 108.8 | A | 1, 0.00 |
| 112.6 | A | 44, -0.24 |
| 113.7 | A | 23, -0.12 |
| 116.4 | A | 19, -0.10 |
| 119.4 | A | 2, -0.01 |
| 120.3 | A | 2, -0.01 |
| 120.9 | A | 2, -0.01 |
| 124.4 | A | 9, -0.05 |
| 130.7 | A | 9, -0.05 |
| 131.3 | A | 8, -0.05 |
| 136.4 | A | 68, -0.43 |
| 137.2 | A | 68, -0.43 |
| 139.6 | A | 52, -0.34 |
| 140.6 | A | 71, -0.47 |

For a small change of mass, or a mode that the element dominates, and unless the mode mixes with a near one of its own symmetry, a shift is close to ω[√(1 − s(1 − m/m′)) − 1], where m and m′ are the two masses and s is the element's share of the kinetic energy. That is exact for a diatomic molecule, and for any mode to first order in the change of mass. For the mode at 141 cm⁻¹ (A) with ¹²³Sb that is 140.6 × [√(1 − 0.711 × 0.0093) − 1] = -0.47 cm⁻¹, against -0.47 from the whole matrix. The shifts are harmonic, and leave out the change of volume and the disorder of a mixture of isotopes.

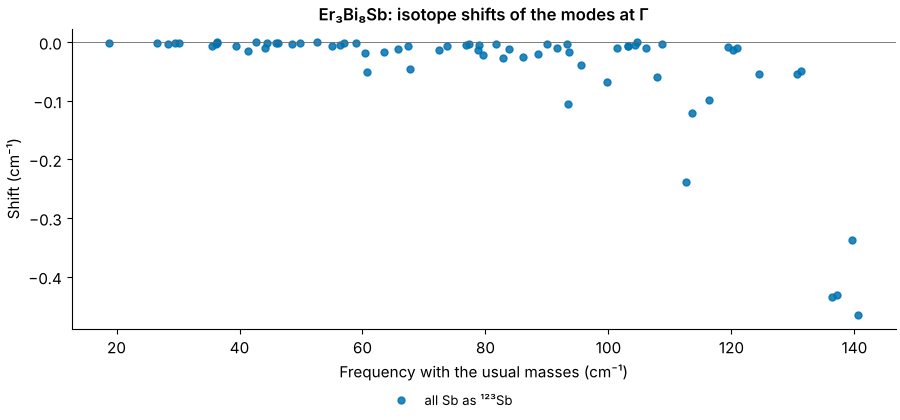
How far each real mode at Γ of ordering F1-1 (P1) moves when all atoms of one element are given another isotope's mass.

## Ordering F1-9 (P1)

It stands for 19% of the polymorph at 300 K. Its modes are its own, so what follows isn't averaged with other orderings.

The modes are from r²SCAN+rVV10, in our DFT code. The mode at 24.6i cm⁻¹ (A) is imaginary by more than its noise of 1.1 cm⁻¹. The energy falls along an imaginary mode, so by these force constants the relaxed structure is a saddle point and not a minimum. A harmonic calculation doesn't tell how far the atoms would move, or whether thermal or zero-point motion would keep this structure on average. The mode at 24.6i cm⁻¹ (A) stays imaginary when it is frozen in, with 23.9i cm⁻¹ at the usual settings, 25.8i cm⁻¹ on the finer k-mesh and 24.0i cm⁻¹ at the higher cutoff, and its error bar is 2.1 cm⁻¹. Such modes are left out below.

Changing an isotope changes the masses and leaves the force constants alone, so the shifts show which atoms each line belongs to. The dynamical matrix was built again from the force constants that were calculated for the vibrations at Γ, with each of the elements below in turn given another mass, and modes were paired by the overlap of their eigenvectors. A star marks a pair whose squared overlap is under 0.7, where the new mass mixes neighbouring modes and the shift means little. The masses are physical constants.

| Element | Usual mass (amu) | Substituted mass (amu) |
| --- | --- | --- |
| Sb | 121.760 | 122.904 |

| cm⁻¹ | Symmetry | Sb's share (%), and shift with ¹²³Sb (cm⁻¹) |
| --- | --- | --- |
| 21.8 | A | 3, 0.00 |
| 26.0 | A | 1, 0.00 |
| 26.6 | A | 2, 0.00 |
| 28.5 | A | 0, 0.00 |
| 29.3 | A | 3, 0.00 |
| 33.2 | A | 1, 0.00 |
| 33.3 | A | 0, 0.00 |
| 34.1 | A | 0, 0.00 |
| 34.7 | A | 0, 0.00 |
| 36.1 | A | 1, 0.00 |
| 37.3 | A | 2, 0.00 |
| 37.8 | A | 2, 0.00 |
| 38.5 | A | 4, -0.01 |
| 39.0 | A | 6, -0.01 |
| 39.8 | A | 2, 0.00 |
| 41.3 | A | 2, 0.00 |
| 41.9 | A | 1, 0.00 |
| 42.8 | A | 3, -0.01 |
| 43.0 | A | 2, 0.00 |
| 44.0 | A | 0, 0.00 |
| 44.5 | A | 2, 0.00 |
| 45.4 | A | 1, 0.00 |
| 45.8 | A | 1, 0.00 |
| 46.0 | A | 0, 0.00 |
| 46.7 | A | 2, 0.00 |
| 47.3 | A | 1, 0.00 |
| 48.1 | A | 3, -0.01 |
| 48.5 | A | 1, 0.00 |
| 48.8 | A | 4, -0.01 |
| 49.2 | A | 1, 0.00 |
| 49.4 | A | 1, 0.00 |
| 51.2 | A | 1, 0.00 |
| 51.8 | A | 1, 0.00 |
| 52.9 | A | 3, -0.01 |
| 53.8 | A | 1, 0.00 |
| 53.8 | A | 1, 0.00 |
| 54.2 | A | 2, -0.01 |
| 54.4 | A | 1, 0.00 |
| 55.1 | A | 1, 0.00 |
| 55.8 | A | 1, 0.00 |
| 55.9 | A | 0, 0.00 |
| 56.4 | A | 5, -0.01 |
| 56.7 | A | 3, -0.01 |
| 57.4 | A | 2, -0.01 |
| 57.7 | A | 6, -0.02 |
| 57.8 | A | 2, -0.01 |
| 58.9 | A | 2, 0.00 |
| 60.4 | A | 15, -0.04 |
| 60.7 | A | 2, -0.01 |
| 61.2 | A | 5, -0.01 |
| 61.6 | A | 2, -0.01 |
| 62.2 | A | 4, -0.01 |
| 63.6 | A | 3, -0.01 |
| 64.0 | A | 0, 0.00 |
| 64.8 | A | 1, 0.00 |
| 64.9 | A | 1, 0.00 |
| 66.7 | A | 4, -0.01 |
| 67.2 | A | 5, -0.02 |
| 67.7 | A | 8, -0.02 |
| 68.4 | A | 5, -0.02 |
| 69.7 | A | 8, -0.03 |
| 70.3 | A | 0, 0.00 |
| 71.1 | A | 6, -0.02 |
| 71.8 | A | 5, -0.02 |
| 72.9 | A | 8, -0.03 |
| 73.9 | A | 7, -0.03 |
| 76.2 | A | 4, -0.02 |
| 76.7 | A | 2, -0.01 |
| 76.9 | A | 5, -0.02 |
| 77.3 | A | 4, -0.01 |
| 79.1 | A | 2, -0.01 |
| 79.8 | A | 6, -0.02 |
| 80.8 | A | 7, -0.03 |
| 81.7 | A | 1, 0.00 |
| 82.1 | A | 7, -0.03 |
| 82.9 | A | 2, -0.01 |
| 83.5 | A | 6, -0.02 |
| 84.4 | A | 4, -0.01 |
| 84.6 | A | 2, -0.01 |
| 84.9 | A | 4, -0.02 |
| 85.1 | A | 3, -0.01 |
| 86.4 | A | 2, -0.01 |
| 86.5 | A | 2, -0.01 |
| 87.3 | A | 7, -0.03 |
| 87.8 | A | 8, -0.03 |
| 88.0 | A | 3, -0.01 |
| 89.2 | A | 3, -0.01 |
| 90.1 | A | 2, -0.01 |
| 90.9 | A | 2, -0.01 |
| 91.9 | A | 7, -0.03 |
| 92.7 | A | 2, -0.01 |
| 93.0 | A | 2, -0.01 |
| 93.6 | A | 2, -0.01 |
| 94.1 | A | 1, 0.00 |
| 95.0 | A | 24, -0.11 |
| 95.7 | A | 11, -0.05 |
| 96.3 | A | 10, -0.05 |
| 97.7 | A | 13, -0.06 |
| 99.4 | A | 18, -0.09 |
| 101.0 | A | 9, -0.04 |
| 101.3 | A | 4, -0.02 |
| 101.9 | A | 9, -0.04 |
| 102.8 | A | 8, -0.04 |
| 103.4 | A | 1, 0.00 |
| 103.7 | A | 1, 0.00 |
| 105.4 | A | 9, -0.05 |
| 105.8 | A | 1, -0.01 |
| 107.1 | A | 6, -0.03 |
| 107.7 | A | 9, -0.05 |
| 108.0 | A | 15, -0.07 |
| 108.8 | A | 11, -0.06 |
| 109.9 | A | 3, -0.02 |
| 110.9 | A | 16, -0.09 |
| 111.9 | A | 35, -0.19 |
| 112.9 | A | 12, -0.06 |
| 113.5 | A | 15, -0.08 |
| 114.7 | A | 16, -0.08 |
| 115.8 | A | 8, -0.04 |
| 116.7 | A | 9, -0.05 |
| 118.1 | A | 7, -0.04 |
| 118.8 | A | 4, -0.02 |
| 119.4 | A | 2, -0.01 |
| 120.3 | A | 4, -0.02 |
| 121.0 | A | 5, -0.03 |
| 122.9 | A | 3, -0.02 |
| 123.8 | A | 7, -0.04 |
| 125.2 | A | 11, -0.07 |
| 126.7 | A | 7, -0.04 |
| 128.6 | A | 35, -0.21 |
| 129.5 | A | 17, -0.10 |
| 130.9 | A | 28, -0.18 |
| 131.6 | A | 36, -0.23 |
| 132.6 | A | 37, -0.21 |
| 135.0 | A | 51, -0.31 |
| 136.5 | A | 63, -0.40 |
| 138.5 | A | 61, -0.39 |
| 139.9 | A | 59, -0.38 |
| 141.1 | A | 61, -0.40 |
| 142.2 | A | 63, -0.42 |
| 146.0 | A | 72, -0.49 |

For a small change of mass, or a mode that the element dominates, and unless the mode mixes with a near one of its own symmetry, a shift is close to ω[√(1 − s(1 − m/m′)) − 1], where m and m′ are the two masses and s is the element's share of the kinetic energy. That is exact for a diatomic molecule, and for any mode to first order in the change of mass. For the mode at 146 cm⁻¹ (A) with ¹²³Sb that is 146.0 × [√(1 − 0.723 × 0.0093) − 1] = -0.49 cm⁻¹, against -0.49 from the whole matrix. The shifts are harmonic, and leave out the change of volume and the disorder of a mixture of isotopes.

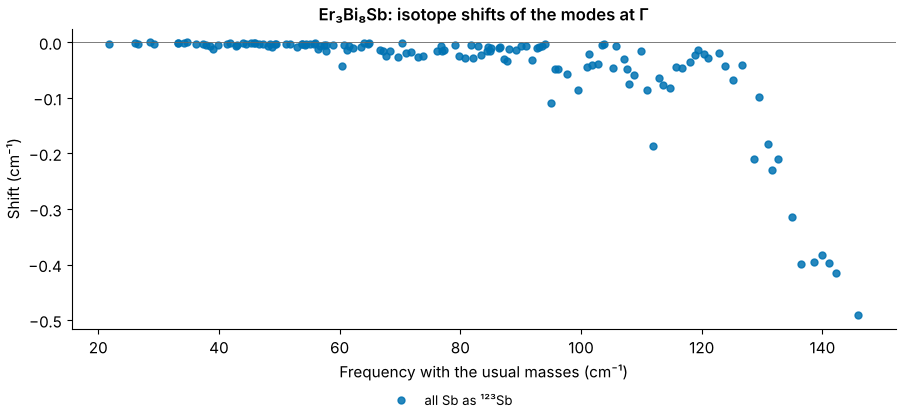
How far each real mode at Γ of ordering F1-9 (P1) moves when all atoms of one element are given another isotope's mass.
